# The electronic structure of Hg2Ge3Ru3Pb4F44, state by state (part 1 of 2)

The nominal charges in Hg2Ge3Ru3Pb4F44 are Hg +2, Ge +4, Ru +4, Pb +4 and F -1. A search with a learned interatomic potential found its low states, of which a few were chosen to stand for the rest. The states were relaxed in DFT (VASP 6.6.1, r²SCAN+rVV10, PAW, a cutoff of 600 eV, no spin-orbit coupling and no U), keeping their symmetry. They were picked by the potential's energies, as the lowest states of the close polymorphs and of some unlike ones, with samples of the orderings, so some low states are left out. The relaxations used a coarser k-mesh than the final energies and bands. Spins started parallel, so other magnetic orders weren't tried here. A structure is given by its space group, its conventional cell in Å and degrees, and one atom of each site, with its Wyckoff position and fractional coordinates. Wave vectors and meshes refer to the primitive cell that was calculated, which isn't always the one printed. An atom's neighbours are those within 1.2 times the distance of its nearest, with each distance scaled by the two atoms' covalent radii, and any within the sum of those radii.

F1-1, one ordering of polymorph F1, has 56 atoms in the cell that was calculated.
Its relaxation, from the learned potential's structure, with the volume in Å³/atom, the pressure in GPa, the largest force in eV/Å and the energy in meV/atom above the last step's:
13.653 +3.21 0.867 +10.35
13.382 +3.81 0.902 +10.22
13.465 +0.71 0.438 +4.75
13.694 -0.43 0.191 +3.89
13.663 -0.08 0.125 +3.67
13.583 +0.19 0.150 +3.18
13.559 +0.14 0.125 +3.21
13.630 -0.06 0.118 +2.93
13.617 -0.01 0.167 +2.82
13.617 +0.01 0.171 +2.82
13.891 -0.61 0.284 +3.27
13.711 -0.15 0.300 +2.30
13.942 -0.39 0.649 +1.78
13.882 -0.19 0.283 +0.90
13.921 -0.21 0.292 +0.50
13.750 0.00 0.253 +0.25
13.780 +0.03 0.065 +0.02
13.796 -0.02 0.044 -0.01
13.794 -0.15 0.012 -0.02
13.726 +0.17 0.130 +0.08
13.794 -0.01 0.012 -0.02
13.520 +0.55 0.215 +0.80
13.838 -0.12 0.033 0.00
Relaxed:
P1; a 7.823, b 7.840, c 13.279, α 78.7, β 78.6, γ 79.9
Hg 0.546 0.973 0.252
Hg 0.081 0.450 0.241
Ge 0.063 0.976 0.196
Ge 0.971 0.577 0.743
Ge 0.437 0.620 0.638
Ru 0.557 0.427 0.311
Ru 0.137 0.123 0.515
Ru 0.417 0.394 0.976
Pb 0.761 0.707 0.014
Pb 0.861 0.766 0.477
Pb 0.654 0.059 0.738
Pb 0.062 0.121 0.905
F 0.859 0.942 0.166
F 0.773 0.490 0.318
F 0.444 0.653 0.316
F 0.353 0.051 0.435
F 0.167 0.001 0.060
F 0.296 0.530 0.075
F 0.470 0.218 0.087
F 0.045 0.227 0.391
F 0.867 0.245 0.992
F 0.622 0.491 0.969
F 0.142 0.747 0.211
F 0.957 0.949 0.335
F 0.206 0.327 0.524
F 0.208 0.309 0.969
F 0.995 0.208 0.186
F 0.660 0.191 0.302
F 0.342 0.356 0.300
F 0.946 0.560 0.110
F 0.257 0.014 0.239
F 0.667 0.804 0.384
F 0.016 0.580 0.403
F 0.561 0.851 0.116
F 0.360 0.683 0.524
F 0.303 0.040 0.833
F 0.094 0.358 0.766
F 0.769 0.501 0.765
F 0.457 0.400 0.689
F 0.711 0.954 0.550
F 0.994 0.581 0.602
F 0.632 0.863 0.890
F 0.524 0.365 0.454
F 0.069 0.898 0.508
F 0.200 0.651 0.710
F 0.887 0.806 0.716
F 0.605 0.479 0.166
F 0.667 0.590 0.569
F 0.484 0.774 0.700
F 0.979 0.871 0.960
F 0.896 0.107 0.800
F 0.220 0.015 0.635
F 0.362 0.572 0.870
F 0.968 0.590 0.876
F 0.542 0.247 0.883
F 0.914 0.187 0.589
Hg has 5 or 8 F at 2.17–2.53 Å; Ge has 5 or 6 F at 1.70–1.92 Å; Ru has 6 F at 1.81–1.95 Å; Pb has 6 or 7 F at 1.97–2.71 Å (uncounted ones from 2.38).
By those neighbours, no two Hg share an anion; the Ge polyhedra share corners with one another and form isolated groups; no two Ru share an anion; the Pb polyhedra share corners with one another and form isolated groups. All the bonds between cations and anions together form a three-dimensional network.

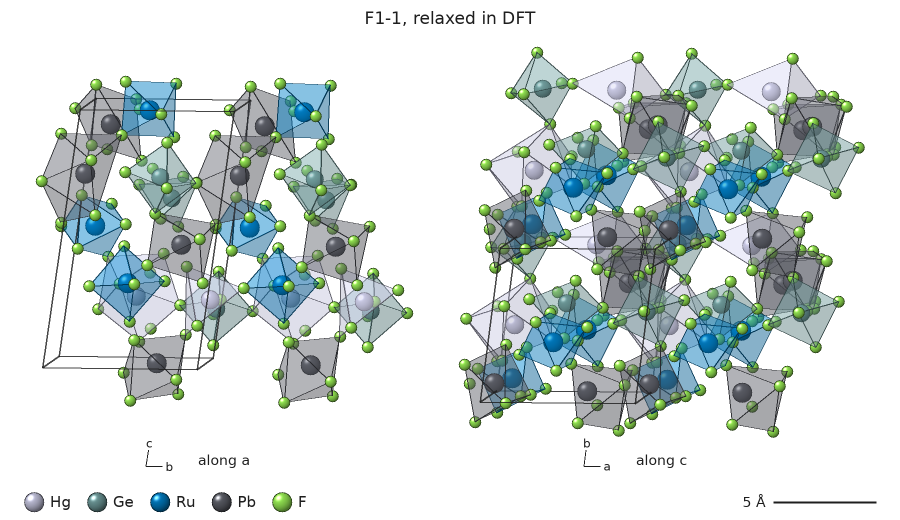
F1-1, relaxed in DFT, seen along a (left) and along c (right), with its conventional cell outlined. Polyhedra are drawn round Hg, Ge, Ru and Pb.

Volume 13.84 Å³/atom. Energy 0.0 meV/atom above DFT's lowest, where the learned potential had 0.0 above its own lowest of these.
On the final k-mesh, 3×3×2, the largest force is 0.022 eV/Å.
The gap is 0.44 eV, and the smallest direct one 0.74 eV.
The valence top lies at k = (0.000, 0.333, 0.000) in the calculated cell's axes in the down spin, and is 47% F p, 39% Pb s and 3% Ru d. Its inverse masses along x, y and z are 0.19, 0.11 and 0.16 per electron mass.
The conduction bottom lies at k = (0.000, 0.000, 0.500) in the calculated cell's axes in the up spin, and is 44% F p, 40% Pb s, 5% Hg s and 4% F s. Its inverse masses along x, y and z are 0.51, 0.47 and 0.41 per electron mass.
The net moment's size is 8.00 μB for the 56 atoms, with F -0.12 to 0.18, Ru 2.08 to 2.11 and Pb -0.35 to 0.00 in the atoms' spheres.
The relaxation and the bands in r²SCAN+rVV10 took 77 CPU core-hours.
The density of states per eV and atom, smeared by 0.1 eV, against the energy in eV from the valence top. An orbital's share counts only what lies in the atoms' spheres. Energies with no states are left out. Columns: total, F p, Ru d, Hg d, up, down.
-8.0: 0.17 0.08 0.02 0.00 0.12 0.05
-7.8: 0.10 0.05 0.02 0.00 0.05 0.06
-7.6: 0.19 0.10 0.05 0.01 0.14 0.06
-7.4: 0.29 0.15 0.07 0.01 0.20 0.10
-7.2: 0.33 0.17 0.08 0.01 0.14 0.19
-7.0: 0.36 0.18 0.09 0.01 0.21 0.15
-6.8: 0.50 0.24 0.11 0.02 0.37 0.13
-6.6: 0.59 0.28 0.11 0.05 0.41 0.17
-6.4: 0.57 0.30 0.03 0.08 0.28 0.29
-6.2: 0.57 0.32 0.02 0.07 0.26 0.31
-6.0: 0.53 0.31 0.02 0.06 0.24 0.30
-5.8: 0.62 0.33 0.03 0.09 0.25 0.37
-5.6: 0.75 0.40 0.04 0.12 0.30 0.45
-5.4: 0.70 0.38 0.04 0.12 0.28 0.43
-5.2: 0.61 0.32 0.02 0.13 0.28 0.33
-5.0: 0.70 0.41 0.01 0.10 0.36 0.34
-4.8: 0.84 0.55 0.01 0.07 0.43 0.41
-4.6: 0.78 0.53 0.01 0.06 0.40 0.37
-4.4: 0.83 0.58 0.01 0.05 0.43 0.40
-4.2: 0.92 0.65 0.01 0.05 0.47 0.45
-4.0: 1.07 0.79 0.01 0.04 0.57 0.50
-3.8: 1.19 0.90 0.01 0.04 0.65 0.54
-3.6: 1.33 1.03 0.01 0.04 0.73 0.61
-3.4: 1.50 1.18 0.01 0.04 0.78 0.72
-3.2: 1.72 1.38 0.01 0.05 0.87 0.85
-3.0: 1.63 1.32 0.01 0.05 0.79 0.84
-2.8: 1.50 1.22 0.01 0.05 0.65 0.86
-2.6: 1.41 1.14 0.00 0.05 0.58 0.83
-2.4: 1.24 1.00 0.00 0.06 0.58 0.67
-2.2: 0.66 0.50 0.00 0.05 0.31 0.35
-2.0: 0.26 0.17 0.00 0.03 0.12 0.14
-1.8: 0.09 0.05 0.00 0.01 0.05 0.04
-1.6: 0.05 0.02 0.02 0.00 0.05 0.00
-1.4: 0.22 0.09 0.10 0.00 0.22 0.00
-1.2: 0.38 0.17 0.18 0.00 0.38 0.00
-1.0: 0.15 0.07 0.07 0.00 0.15 0.00
-0.2: 0.02 0.01 0.00 0.00 0.00 0.02
0.0: 0.06 0.03 0.00 0.00 0.00 0.06
0.2: 0.01 0.00 0.00 0.00 0.00 0.00
0.4: 0.02 0.01 0.00 0.00 0.02 0.00
0.6: 0.09 0.03 0.02 0.00 0.06 0.03
0.8: 0.16 0.04 0.10 0.00 0.00 0.16
1.0: 0.34 0.09 0.22 0.00 0.00 0.34
1.2: 0.28 0.07 0.17 0.00 0.02 0.27
1.4: 0.13 0.05 0.02 0.00 0.07 0.06
1.6: 0.07 0.03 0.01 0.00 0.03 0.04
1.8: 0.12 0.05 0.01 0.00 0.06 0.06
2.0: 0.03 0.01 0.00 0.00 0.01 0.02
2.2: 0.01 0.00 0.00 0.00 0.01 0.00
2.4: 0.04 0.01 0.02 0.00 0.04 0.00
2.6: 0.07 0.02 0.03 0.00 0.07 0.01
2.8: 0.11 0.03 0.03 0.00 0.05 0.05
3.0: 0.17 0.05 0.06 0.00 0.09 0.08
3.2: 0.20 0.06 0.09 0.00 0.16 0.04
3.4: 0.11 0.04 0.06 0.00 0.11 0.00
3.6: 0.09 0.03 0.03 0.00 0.06 0.03
3.8: 0.14 0.04 0.07 0.00 0.03 0.11
4.0: 0.19 0.06 0.09 0.00 0.04 0.15
4.2: 0.18 0.05 0.09 0.00 0.04 0.15
4.4: 0.08 0.02 0.03 0.00 0.01 0.07
4.6: 0.14 0.04 0.02 0.00 0.05 0.09
4.8: 0.07 0.02 0.00 0.00 0.03 0.04
5.4: 0.01 0.00 0.00 0.00 0.00 0.00
5.6: 0.07 0.02 0.00 0.00 0.03 0.03
5.8: 0.09 0.03 0.00 0.00 0.04 0.04
6.0: 0.09 0.02 0.00 0.00 0.05 0.05

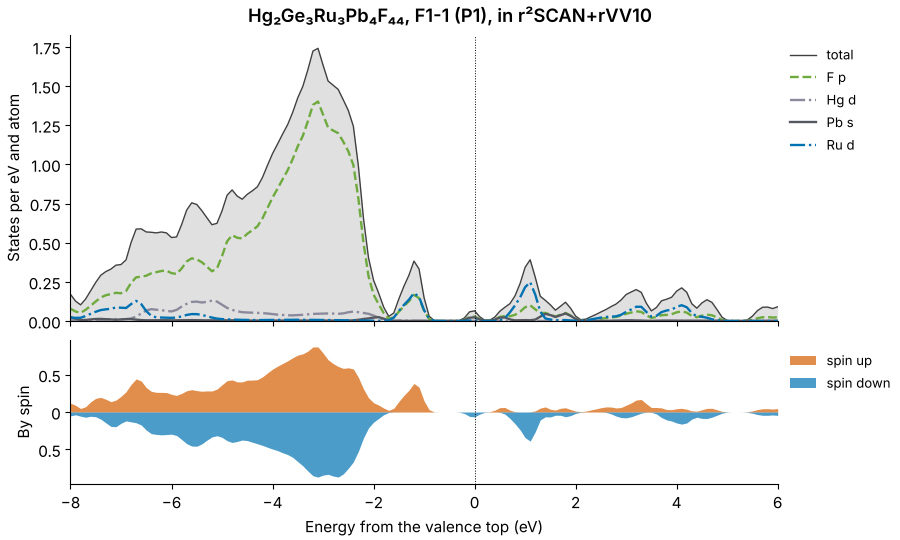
Density of states of F1-1, smeared by 0.1 eV. The gap on the k-mesh is 0.44 eV. The valence top has most weight on F p, and the conduction bottom on F p. No bands along a path were calculated for this cell of 56 atoms.

F1-16, an ordering of polymorph F1, has 56 atoms in the cell that was calculated.
Its relaxation, from the learned potential's structure, with the volume in Å³/atom, the pressure in GPa, the largest force in eV/Å and the energy in meV/atom above the last step's:
14.074 +2.99 0.881 +10.33
13.794 +3.43 0.884 +9.94
13.827 +0.82 0.296 +4.89
13.874 +0.11 0.105 +4.11
13.859 -0.13 0.218 +3.97
13.807 -0.17 0.353 +3.47
13.792 -0.25 0.307 +3.08
13.738 +0.09 0.562 +3.01
13.793 +0.15 0.320 +3.16
13.746 +0.03 0.640 +2.52
13.719 +0.15 0.723 +2.26
13.724 +0.31 0.567 +2.02
13.813 +0.09 0.331 +1.65
13.851 -0.20 0.467 +1.67
13.804 +0.04 0.282 +1.43
13.865 -0.14 0.428 +1.30
13.843 -0.05 0.341 +1.19
13.838 +0.06 0.742 +1.32
13.894 -0.02 0.394 +1.12
13.861 -0.12 0.873 +1.15
13.877 +0.10 0.371 +1.46
13.878 -0.17 0.320 +0.74
13.853 +0.14 0.323 +0.66
13.913 -0.02 0.208 +0.42
13.866 -0.06 0.205 +0.52
13.891 -0.04 0.102 +0.28
13.875 -0.05 0.260 +0.25
13.865 +0.03 0.079 +0.19
13.871 -0.06 0.125 +0.21
13.867 +0.06 0.076 +0.13
13.898 -0.16 0.168 +0.14
13.878 -0.06 0.076 +0.10
13.886 -0.06 0.130 +0.08
13.900 -0.09 0.100 +0.06
13.900 -0.04 0.101 +0.06
14.180 -0.65 0.100 +0.71
13.885 +0.01 0.034 0.00
Relaxed:
P1; a 7.684, b 7.924, c 13.386, α 79.4, β 78.6, γ 80.0
Hg 0.538 0.947 0.246
Hg 0.059 0.462 0.232
Ge 0.041 0.984 0.192
Ge 0.982 0.590 0.740
Ge 0.784 0.721 0.993
Ru 0.539 0.419 0.306
Ru 0.122 0.099 0.507
Ru 0.833 0.810 0.451
Pb 0.485 0.616 0.685
Pb 0.459 0.374 0.994
Pb 0.670 0.068 0.743
Pb 0.064 0.137 0.913
F 0.826 0.991 0.159
F 0.766 0.484 0.302
F 0.437 0.653 0.289
F 0.331 0.020 0.421
F 0.158 0.997 0.060
F 0.282 0.520 0.092
F 0.473 0.166 0.112
F 0.021 0.218 0.391
F 0.847 0.254 0.994
F 0.640 0.560 0.983
F 0.076 0.754 0.203
F 0.924 0.971 0.328
F 0.206 0.295 0.514
F 0.215 0.306 0.968
F 0.005 0.216 0.181
F 0.627 0.181 0.317
F 0.313 0.359 0.306
F 0.906 0.571 0.077
F 0.241 0.977 0.241
F 0.648 0.776 0.383
F 0.984 0.625 0.398
F 0.626 0.798 0.097
F 0.394 0.687 0.552
F 0.305 0.035 0.848
F 0.083 0.374 0.794
F 0.765 0.517 0.761
F 0.511 0.358 0.686
F 0.690 0.992 0.507
F 0.055 0.543 0.618
F 0.665 0.861 0.901
F 0.506 0.405 0.446
F 0.035 0.876 0.507
F 0.190 0.669 0.744
F 0.884 0.808 0.708
F 0.593 0.426 0.164
F 0.742 0.652 0.571
F 0.512 0.847 0.718
F 0.939 0.875 0.978
F 0.941 0.089 0.799
F 0.215 0.991 0.622
F 0.424 0.550 0.856
F 0.935 0.623 0.883
F 0.596 0.217 0.892
F 0.903 0.170 0.589
Hg has 8 F at 2.25–2.68 Å; Ge has 6 F at 1.72–1.92 Å; Ru has 6 F at 1.80–2.03 Å; Pb has 6 or 7 F at 1.99–2.56 Å (uncounted ones from 2.39).
By those neighbours, no two Hg share an anion; the Ge polyhedra share corners with one another and form isolated groups; the Ru polyhedra share corners with one another and form isolated groups; the Pb polyhedra share corners with one another and form sheets. All the bonds between cations and anions together form a three-dimensional network.

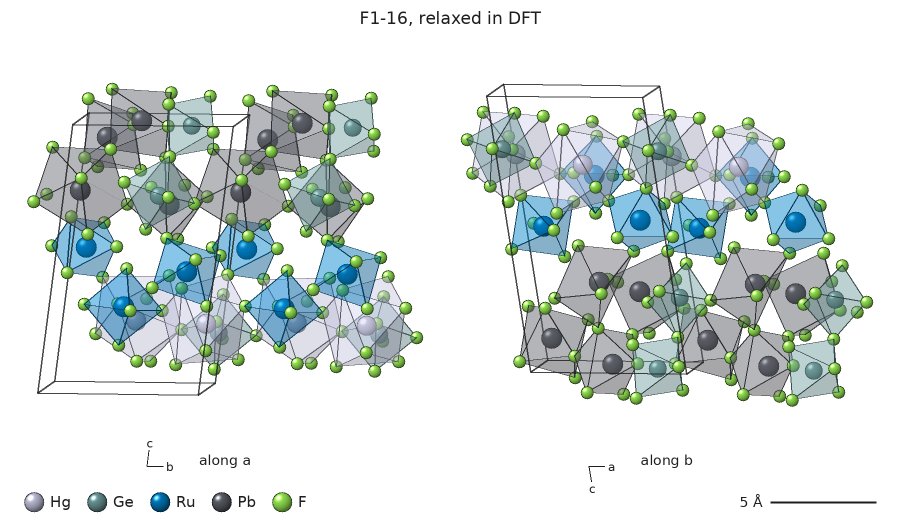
F1-16, relaxed in DFT, seen along a (left) and along b (right), with its conventional cell outlined. Polyhedra are drawn round Hg, Ge, Ru and Pb.

Volume 13.88 Å³/atom. Energy +7.7 meV/atom above DFT's lowest, where the learned potential had +6.2 above its own lowest of these.
On the final k-mesh, 3×3×2, the largest force is 0.035 eV/Å.
The gap is 0.30 eV, and direct to within 0.005 eV.
The valence top lies at k = (0.000, 0.333, 0.000) in the calculated cell's axes in the down spin, and is 74% Ru d and 24% F p. Its inverse masses along x, y and z are 0.04, 0.01 and -0.01 per electron mass.
The conduction bottom lies at k = (0.000, 0.000, 0.500) in the calculated cell's axes in the down spin, and is 72% Ru d and 24% F p. Its inverse masses along x, y and z are 0.17, 0.09 and 0.03 per electron mass.
The net moment's size is 8.00 μB for the 56 atoms, with F 0.00 to 0.21 and Ru 1.52 to 2.10 in the atoms' spheres.
The relaxation and the bands in r²SCAN+rVV10 took 6885 s on 60 CPU cores (AMD EPYC), not counting earlier runs of it.
The density of states per eV and atom, smeared by 0.1 eV, against the energy in eV from the valence top. An orbital's share counts only what lies in the atoms' spheres. Energies with no states are left out. Columns: total, F p, Ru d, Hg d, Pb s, Pb p, up, down.
-8.0: 0.16 0.08 0.03 0.00 0.00 0.00 0.14 0.02
-7.8: 0.33 0.18 0.05 0.02 0.01 0.00 0.17 0.16
-7.6: 0.38 0.20 0.05 0.03 0.01 0.00 0.17 0.21
-7.4: 0.36 0.18 0.06 0.03 0.01 0.00 0.25 0.11
-7.2: 0.42 0.22 0.06 0.04 0.00 0.00 0.25 0.17
-7.0: 0.56 0.30 0.07 0.06 0.00 0.01 0.33 0.23
-6.8: 0.56 0.29 0.07 0.06 0.00 0.01 0.33 0.23
-6.6: 0.53 0.28 0.04 0.07 0.00 0.01 0.25 0.28
-6.4: 0.61 0.32 0.04 0.09 0.00 0.01 0.32 0.29
-6.2: 0.53 0.27 0.03 0.09 0.00 0.01 0.25 0.28
-6.0: 0.65 0.34 0.04 0.12 0.00 0.01 0.30 0.36
-5.8: 0.67 0.35 0.03 0.13 0.00 0.01 0.30 0.37
-5.6: 0.67 0.36 0.03 0.12 0.00 0.01 0.31 0.36
-5.4: 0.71 0.43 0.02 0.08 0.00 0.01 0.34 0.38
-5.2: 0.78 0.51 0.02 0.06 0.00 0.01 0.39 0.39
-5.0: 0.87 0.59 0.02 0.05 0.00 0.01 0.43 0.45
-4.8: 0.91 0.63 0.01 0.05 0.00 0.01 0.46 0.45
-4.6: 0.90 0.64 0.01 0.05 0.00 0.01 0.47 0.43
-4.4: 0.94 0.69 0.01 0.04 0.00 0.01 0.49 0.46
-4.2: 1.12 0.85 0.01 0.04 0.00 0.00 0.60 0.52
-4.0: 1.33 1.03 0.01 0.05 0.00 0.00 0.70 0.63
-3.8: 1.54 1.21 0.01 0.05 0.00 0.00 0.81 0.73
-3.6: 1.69 1.35 0.01 0.05 0.00 0.00 0.90 0.80
-3.4: 1.88 1.51 0.01 0.06 0.00 0.00 0.95 0.93
-3.2: 1.77 1.43 0.01 0.06 0.00 0.00 0.83 0.94
-3.0: 1.43 1.16 0.00 0.06 0.00 0.00 0.61 0.82
-2.8: 0.95 0.77 0.00 0.06 0.00 0.00 0.35 0.61
-2.6: 0.21 0.17 0.00 0.01 0.00 0.00 0.09 0.13
-2.4: 0.30 0.25 0.00 0.00 0.00 0.00 0.16 0.14
-2.2: 0.24 0.19 0.01 0.00 0.00 0.00 0.11 0.13
-2.0: 0.20 0.12 0.03 0.00 0.02 0.00 0.13 0.07
-1.8: 0.17 0.08 0.03 0.00 0.03 0.00 0.11 0.06
-1.6: 0.15 0.07 0.07 0.00 0.00 0.00 0.14 0.01
-1.4: 0.21 0.09 0.10 0.00 0.00 0.00 0.21 0.00
-1.2: 0.10 0.04 0.05 0.00 0.00 0.00 0.10 0.00
-1.0: 0.13 0.05 0.07 0.00 0.00 0.00 0.13 0.00
-0.8: 0.06 0.02 0.03 0.00 0.00 0.00 0.06 0.00
-0.6: 0.04 0.01 0.02 0.00 0.00 0.00 0.04 0.00
-0.2: 0.01 0.00 0.01 0.00 0.00 0.00 0.00 0.01
0.0: 0.07 0.01 0.05 0.00 0.00 0.00 0.00 0.07
0.2: 0.04 0.01 0.03 0.00 0.00 0.00 0.00 0.04
0.4: 0.08 0.02 0.05 0.00 0.00 0.00 0.00 0.08
0.6: 0.15 0.05 0.06 0.00 0.02 0.00 0.03 0.12
0.8: 0.31 0.09 0.14 0.00 0.04 0.00 0.05 0.26
1.0: 0.17 0.04 0.09 0.00 0.01 0.00 0.01 0.16
1.2: 0.15 0.04 0.09 0.00 0.01 0.00 0.01 0.14
1.4: 0.15 0.06 0.02 0.00 0.05 0.00 0.07 0.08
1.6: 0.15 0.06 0.02 0.00 0.05 0.00 0.09 0.07
1.8: 0.12 0.04 0.02 0.00 0.03 0.00 0.07 0.05
2.0: 0.11 0.03 0.03 0.00 0.01 0.00 0.09 0.02
2.2: 0.10 0.03 0.03 0.00 0.00 0.00 0.05 0.06
2.4: 0.14 0.03 0.03 0.00 0.01 0.00 0.04 0.09
2.6: 0.04 0.01 0.01 0.00 0.00 0.00 0.03 0.01
2.8: 0.08 0.02 0.04 0.00 0.00 0.00 0.08 0.00
3.0: 0.16 0.04 0.08 0.00 0.00 0.00 0.10 0.05
3.2: 0.13 0.04 0.07 0.00 0.00 0.00 0.10 0.03
3.4: 0.13 0.04 0.06 0.00 0.00 0.00 0.07 0.06
3.6: 0.16 0.05 0.08 0.00 0.00 0.00 0.06 0.10
3.8: 0.08 0.02 0.04 0.00 0.00 0.00 0.03 0.05
4.0: 0.14 0.04 0.08 0.00 0.00 0.00 0.00 0.14
4.2: 0.09 0.03 0.05 0.00 0.00 0.00 0.00 0.09
4.4: 0.01 0.00 0.00 0.00 0.00 0.00 0.00 0.01
4.6: 0.01 0.00 0.00 0.00 0.00 0.00 0.01 0.00
4.8: 0.08 0.02 0.00 0.00 0.00 0.00 0.04 0.04
5.0: 0.08 0.02 0.00 0.00 0.00 0.00 0.04 0.04
5.2: 0.01 0.00 0.00 0.00 0.00 0.00 0.00 0.00
5.4: 0.05 0.02 0.00 0.00 0.00 0.00 0.03 0.02
5.6: 0.15 0.04 0.00 0.00 0.00 0.02 0.07 0.07
5.8: 0.11 0.03 0.00 0.00 0.00 0.01 0.05 0.05
6.0: 0.04 0.01 0.00 0.00 0.00 0.00 0.02 0.02
6.2: 0.07 0.01 0.00 0.00 0.00 0.02 0.04 0.03
6.4: 0.12 0.02 0.00 0.00 0.00 0.04 0.06 0.06
6.6: 0.17 0.03 0.00 0.00 0.00 0.05 0.09 0.08
6.8: 0.11 0.02 0.00 0.00 0.00 0.04 0.05 0.06
7.0: 0.08 0.01 0.00 0.00 0.00 0.03 0.04 0.04
7.4: 0.04 0.01 0.00 0.00 0.00 0.01 0.02 0.02
7.6: 0.13 0.02 0.00 0.00 0.00 0.04 0.07 0.06
7.8: 0.14 0.02 0.00 0.00 0.00 0.02 0.07 0.06
8.0: 0.19 0.03 0.00 0.00 0.00 0.03 0.10 0.09
8.2: 0.24 0.03 0.00 0.00 0.00 0.05 0.11 0.12
8.4: 0.19 0.03 0.00 0.00 0.00 0.04 0.09 0.10
8.6: 0.25 0.04 0.00 0.00 0.00 0.05 0.13 0.12
8.8: 0.24 0.03 0.00 0.00 0.00 0.04 0.12 0.12
9.0: 0.23 0.03 0.00 0.00 0.00 0.03 0.12 0.12
9.2: 0.22 0.03 0.00 0.00 0.00 0.03 0.11 0.11
9.4: 0.23 0.03 0.00 0.00 0.00 0.04 0.11 0.11
9.6: 0.22 0.03 0.00 0.00 0.00 0.04 0.11 0.11
9.8: 0.25 0.03 0.00 0.00 0.00 0.04 0.13 0.12
10.0: 0.18 0.02 0.00 0.00 0.00 0.02 0.09 0.09
10.2: 0.20 0.03 0.00 0.00 0.00 0.02 0.10 0.10
10.4: 0.23 0.03 0.00 0.00 0.00 0.02 0.11 0.12
10.6: 0.22 0.03 0.00 0.00 0.00 0.02 0.11 0.10
10.8: 0.27 0.04 0.00 0.00 0.00 0.02 0.13 0.14
11.0: 0.25 0.03 0.00 0.00 0.00 0.02 0.12 0.13
11.2: 0.26 0.04 0.00 0.00 0.00 0.01 0.13 0.13
11.4: 0.30 0.04 0.00 0.00 0.00 0.02 0.16 0.14
11.6: 0.32 0.05 0.00 0.00 0.00 0.02 0.16 0.16
11.8: 0.30 0.04 0.00 0.00 0.00 0.01 0.15 0.15
12.0: 0.32 0.05 0.00 0.00 0.00 0.01 0.16 0.16
12.2: 0.33 0.05 0.00 0.00 0.00 0.01 0.17 0.16
12.4: 0.35 0.05 0.00 0.00 0.00 0.01 0.18 0.17
12.6: 0.38 0.05 0.00 0.00 0.00 0.01 0.19 0.18
12.8: 0.39 0.06 0.00 0.00 0.00 0.01 0.19 0.20

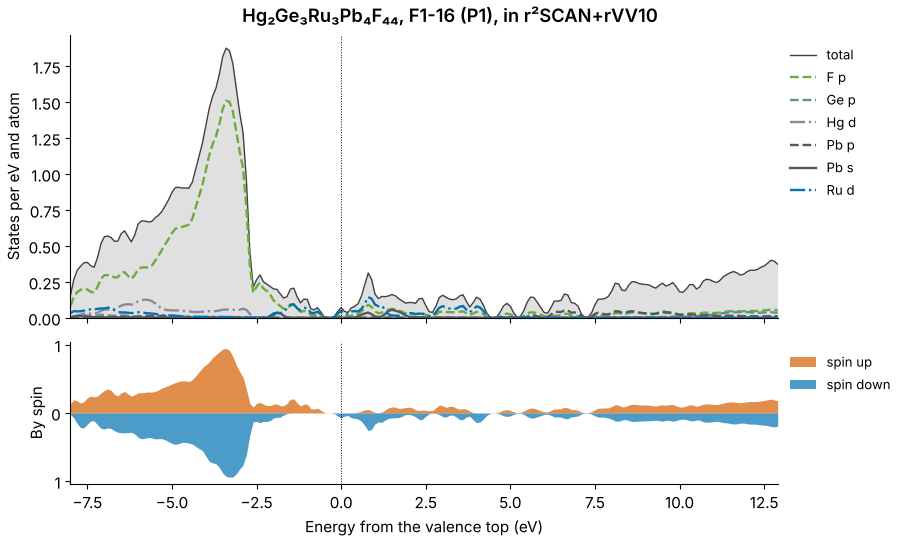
Density of states of F1-16, smeared by 0.1 eV. The gap on the k-mesh is 0.30 eV. The valence top has most weight on Ru d, and the conduction bottom on Ru d. No bands along a path were calculated for this cell of 56 atoms.

F1-2, an ordering of polymorph F1, has 56 atoms in the cell that was calculated.
Its relaxation, from the learned potential's structure, with the volume in Å³/atom, the pressure in GPa, the largest force in eV/Å and the energy in meV/atom above the last step's:
13.801 +3.15 0.928 +6.51
13.527 +3.75 0.926 +6.52
13.748 +0.98 0.392 +1.18
13.676 -0.12 0.124 +0.63
13.669 -0.17 0.139 +0.39
13.703 +0.12 0.070 +0.20
13.710 +0.10 0.046 +0.09
13.674 +0.12 0.048 +0.04
13.719 -0.07 0.028 +0.01
13.700 +0.03 0.024 0.00
Relaxed:
P1; a 7.746, b 7.814, c 13.195, α 79.8, β 80.7, γ 80.1
Hg 0.552 0.947 0.235
Hg 0.062 0.463 0.238
Ge 0.054 0.981 0.200
Ge 0.437 0.632 0.640
Ge 0.791 0.710 0.990
Ru 0.973 0.581 0.740
Ru 0.550 0.418 0.309
Ru 0.132 0.134 0.519
Pb 0.446 0.384 0.987
Pb 0.851 0.780 0.476
Pb 0.653 0.071 0.738
Pb 0.068 0.118 0.909
F 0.847 0.956 0.166
F 0.772 0.488 0.305
F 0.446 0.654 0.297
F 0.342 0.054 0.441
F 0.159 0.997 0.066
F 0.274 0.499 0.102
F 0.500 0.167 0.097
F 0.032 0.237 0.397
F 0.854 0.236 0.987
F 0.665 0.539 0.978
F 0.125 0.751 0.213
F 0.952 0.960 0.336
F 0.213 0.335 0.527
F 0.209 0.298 0.959
F 0.991 0.215 0.186
F 0.645 0.179 0.314
F 0.327 0.354 0.309
F 0.906 0.570 0.084
F 0.256 0.011 0.244
F 0.660 0.803 0.377
F 0.003 0.593 0.400
F 0.626 0.802 0.083
F 0.347 0.695 0.528
F 0.302 0.004 0.847
F 0.097 0.344 0.773
F 0.765 0.493 0.766
F 0.454 0.413 0.690
F 0.692 0.977 0.540
F 0.993 0.574 0.595
F 0.685 0.840 0.885
F 0.528 0.391 0.451
F 0.057 0.909 0.515
F 0.204 0.669 0.715
F 0.864 0.815 0.697
F 0.590 0.438 0.166
F 0.662 0.601 0.570
F 0.493 0.783 0.703
F 0.945 0.864 0.976
F 0.921 0.077 0.798
F 0.222 0.028 0.640
F 0.383 0.586 0.878
F 0.964 0.600 0.889
F 0.577 0.226 0.880
F 0.911 0.204 0.595
Hg has 7 or 8 F at 2.21–2.52 Å; Ge has 5 or 6 F at 1.70–1.94 Å; Ru has 6 F at 1.81–1.98 Å; Pb has 6 or 7 F at 1.98–2.79 Å (uncounted ones from 2.86).
By those neighbours, no two Hg share an anion; no two Ge share an anion; no two Ru share an anion; the Pb polyhedra share corners with one another and form chains. All the bonds between cations and anions together form a three-dimensional network.

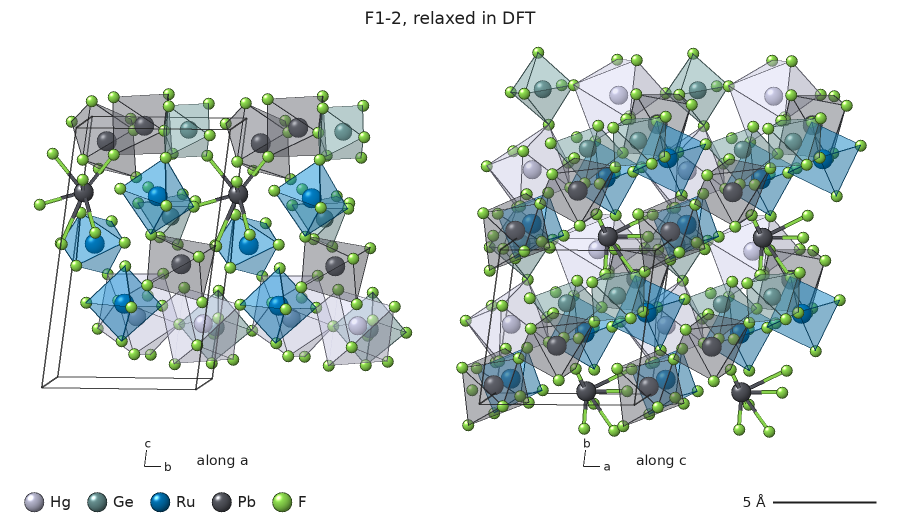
F1-2, relaxed in DFT, seen along a (left) and along c (right), with its conventional cell outlined. Polyhedra are drawn round Hg, Ge, Ru and Pb where four to nine neighbours enclose it.

Volume 13.70 Å³/atom. Energy +4.8 meV/atom above DFT's lowest, where the learned potential had +0.6 above its own lowest of these.
On the final k-mesh, 3×3×2, the largest force is 0.024 eV/Å.
The gap is 0.78 eV, and direct to within 0.005 eV.
The valence top lies at k = (0.333, 0.000, 0.500) in the calculated cell's axes in the down spin, and is 71% Ru d and 24% F p. Its inverse masses along x, y and z are 0.00, 0.02 and 0.02 per electron mass.
The conduction bottom lies at k = (0.000, 0.000, 0.500) in the calculated cell's axes in the down spin, and is 68% Ru d and 25% F p. Its inverse masses along x, y and z are 0.06, 0.14 and 0.08 per electron mass.
The net moment's size is 8.00 μB for the 56 atoms, with F -0.01 to 0.19 and Ru 1.54 to 2.11 in the atoms' spheres.
The relaxation and the bands in r²SCAN+rVV10 took 119.37 CPU core-hours.
The density of states per eV and atom, smeared by 0.1 eV, against the energy in eV from the valence top. An orbital's share counts only what lies in the atoms' spheres. Energies with no states are left out. Columns: total, F p, Ru d, Hg d, up, down.
-8.0: 0.11 0.05 0.02 0.00 0.08 0.03
-7.8: 0.15 0.08 0.03 0.01 0.07 0.08
-7.6: 0.23 0.12 0.04 0.00 0.12 0.11
-7.4: 0.26 0.14 0.04 0.01 0.17 0.09
-7.2: 0.38 0.21 0.07 0.02 0.20 0.18
-7.0: 0.41 0.21 0.08 0.03 0.23 0.18
-6.8: 0.52 0.27 0.09 0.03 0.35 0.17
-6.6: 0.61 0.32 0.09 0.04 0.40 0.21
-6.4: 0.60 0.33 0.05 0.06 0.32 0.28
-6.2: 0.58 0.33 0.03 0.06 0.26 0.32
-6.0: 0.61 0.34 0.03 0.08 0.28 0.33
-5.8: 0.67 0.35 0.03 0.12 0.30 0.37
-5.6: 0.63 0.33 0.03 0.11 0.25 0.38
-5.4: 0.69 0.36 0.03 0.13 0.30 0.39
-5.2: 0.69 0.39 0.02 0.11 0.32 0.37
-5.0: 0.75 0.47 0.01 0.08 0.37 0.38
-4.8: 0.83 0.56 0.01 0.06 0.42 0.40
-4.6: 0.89 0.62 0.01 0.05 0.46 0.43
-4.4: 0.89 0.63 0.01 0.05 0.45 0.44
-4.2: 1.02 0.74 0.01 0.05 0.53 0.49
-4.0: 1.15 0.85 0.01 0.05 0.60 0.55
-3.8: 1.18 0.90 0.01 0.04 0.63 0.55
-3.6: 1.34 1.04 0.01 0.04 0.71 0.63
-3.4: 1.52 1.20 0.01 0.04 0.76 0.76
-3.2: 1.62 1.29 0.01 0.05 0.82 0.80
-3.0: 1.76 1.42 0.01 0.05 0.87 0.89
-2.8: 1.53 1.23 0.01 0.06 0.72 0.81
-2.6: 1.34 1.08 0.00 0.06 0.59 0.75
-2.4: 0.85 0.68 0.00 0.04 0.32 0.54
-2.2: 0.48 0.35 0.00 0.05 0.22 0.26
-2.0: 0.18 0.11 0.00 0.02 0.08 0.09
-1.8: 0.02 0.01 0.00 0.00 0.01 0.01
-1.6: 0.03 0.01 0.01 0.00 0.03 0.00
-1.4: 0.18 0.07 0.09 0.00 0.18 0.00
-1.2: 0.30 0.12 0.15 0.00 0.30 0.00
-1.0: 0.19 0.08 0.09 0.00 0.19 0.00
-0.8: 0.06 0.02 0.04 0.00 0.06 0.00
-0.6: 0.03 0.01 0.02 0.00 0.03 0.00
-0.2: 0.01 0.00 0.01 0.00 0.00 0.01
0.0: 0.07 0.02 0.05 0.00 0.00 0.07
0.2: 0.01 0.00 0.01 0.00 0.00 0.01
0.6: 0.01 0.00 0.01 0.00 0.00 0.01
0.8: 0.12 0.03 0.08 0.00 0.00 0.12
1.0: 0.34 0.08 0.19 0.00 0.03 0.31
1.2: 0.34 0.10 0.17 0.00 0.06 0.28
1.4: 0.13 0.05 0.04 0.00 0.04 0.10
1.6: 0.11 0.05 0.01 0.00 0.05 0.06
1.8: 0.03 0.01 0.00 0.00 0.02 0.02
2.0: 0.11 0.04 0.00 0.00 0.06 0.05
2.2: 0.06 0.02 0.00 0.00 0.03 0.03
2.4: 0.03 0.01 0.01 0.00 0.03 0.00
2.6: 0.10 0.03 0.05 0.00 0.10 0.00
2.8: 0.13 0.04 0.05 0.00 0.11 0.02
3.0: 0.20 0.05 0.07 0.00 0.11 0.09
3.2: 0.21 0.06 0.08 0.00 0.09 0.12
3.4: 0.15 0.04 0.07 0.00 0.10 0.05
3.6: 0.14 0.04 0.07 0.00 0.06 0.07
3.8: 0.10 0.03 0.04 0.00 0.07 0.03
4.0: 0.14 0.04 0.07 0.00 0.02 0.12
4.2: 0.10 0.03 0.05 0.00 0.01 0.08
4.4: 0.11 0.03 0.05 0.00 0.00 0.11
4.6: 0.09 0.03 0.01 0.00 0.04 0.05
4.8: 0.09 0.03 0.01 0.00 0.04 0.05
5.0: 0.02 0.01 0.00 0.00 0.01 0.01
5.2: 0.02 0.00 0.00 0.00 0.01 0.01
5.4: 0.11 0.03 0.00 0.00 0.06 0.05
5.6: 0.05 0.01 0.00 0.00 0.02 0.03
5.8: 0.06 0.01 0.00 0.00 0.03 0.03
6.0: 0.16 0.03 0.00 0.00 0.08 0.08

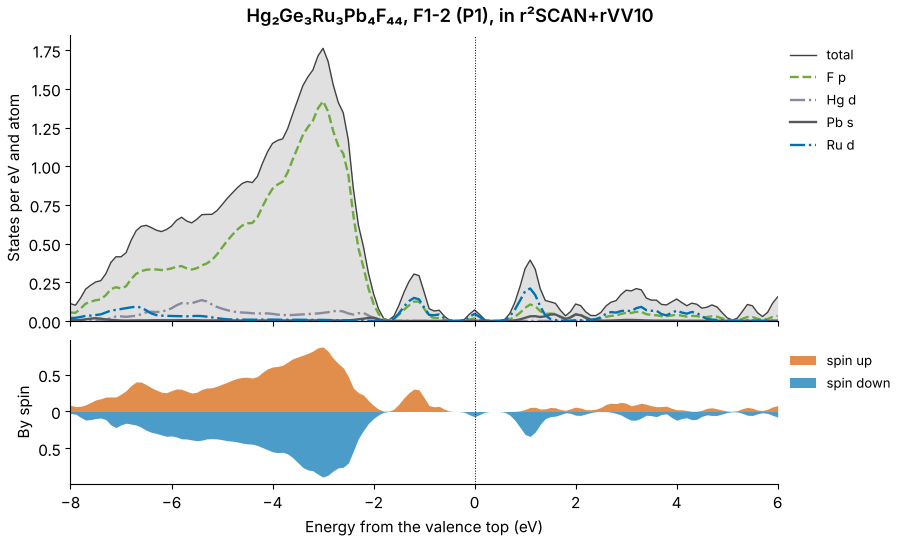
Density of states of F1-2, smeared by 0.1 eV. The gap on the k-mesh is 0.78 eV. The valence top has most weight on Ru d, and the conduction bottom on Ru d. No bands along a path were calculated for this cell of 56 atoms.

F1-4, an ordering of polymorph F1, has 56 atoms in the cell that was calculated.
Its relaxation, from the learned potential's structure, with the volume in Å³/atom, the pressure in GPa, the largest force in eV/Å and the energy in meV/atom above the last step's:
13.822 +3.12 0.857 +6.17
13.547 +3.70 0.853 +6.23
13.785 +1.40 0.449 +1.41
13.704 -0.41 0.190 +0.94
13.744 -0.23 0.130 +0.39
13.745 +0.22 0.100 +0.23
13.754 +0.11 0.071 +0.09
13.721 -0.01 0.076 +0.10
13.745 -0.05 0.032 0.00
Relaxed:
P1; a 7.759, b 7.822, c 13.278, α 78.9, β 79.9, γ 79.7
Hg 0.559 0.955 0.234
Hg 0.070 0.459 0.241
Ge 0.062 0.981 0.199
Ge 0.969 0.585 0.739
Ge 0.431 0.631 0.638
Ru 0.555 0.415 0.312
Ru 0.129 0.130 0.519
Ru 0.794 0.710 0.987
Pb 0.438 0.385 0.982
Pb 0.852 0.774 0.475
Pb 0.656 0.080 0.731
Pb 0.063 0.126 0.908
F 0.854 0.959 0.165
F 0.778 0.484 0.308
F 0.452 0.651 0.300
F 0.341 0.049 0.444
F 0.166 0.007 0.065
F 0.277 0.493 0.103
F 0.499 0.169 0.092
F 0.034 0.232 0.396
F 0.850 0.245 0.986
F 0.646 0.536 0.981
F 0.131 0.750 0.209
F 0.959 0.953 0.336
F 0.206 0.332 0.528
F 0.198 0.310 0.953
F 0.997 0.215 0.188
F 0.648 0.174 0.319
F 0.332 0.354 0.313
F 0.919 0.556 0.083
F 0.261 0.007 0.244
F 0.664 0.801 0.376
F 0.009 0.588 0.403
F 0.623 0.794 0.095
F 0.348 0.690 0.524
F 0.296 0.019 0.841
F 0.090 0.367 0.766
F 0.766 0.508 0.771
F 0.454 0.410 0.689
F 0.697 0.967 0.542
F 0.986 0.581 0.601
F 0.665 0.862 0.889
F 0.531 0.385 0.455
F 0.053 0.906 0.515
F 0.194 0.661 0.709
F 0.876 0.811 0.710
F 0.599 0.433 0.170
F 0.660 0.601 0.569
F 0.481 0.786 0.699
F 0.957 0.876 0.980
F 0.916 0.089 0.798
F 0.211 0.023 0.641
F 0.372 0.593 0.875
F 0.975 0.616 0.873
F 0.570 0.228 0.876
F 0.904 0.203 0.592
Hg has 7 or 8 F at 2.23–2.60 Å; Ge has 5 or 6 F at 1.70–1.91 Å; Ru has 6 F at 1.81–2.03 Å; Pb has 6 or 7 F at 1.97–2.78 Å (uncounted ones from 2.40).
By those neighbours, no two Hg share an anion; the Ge polyhedra share corners with one another and form isolated groups; no two Ru share an anion; the Pb polyhedra share corners with one another and form chains. All the bonds between cations and anions together form a three-dimensional network.

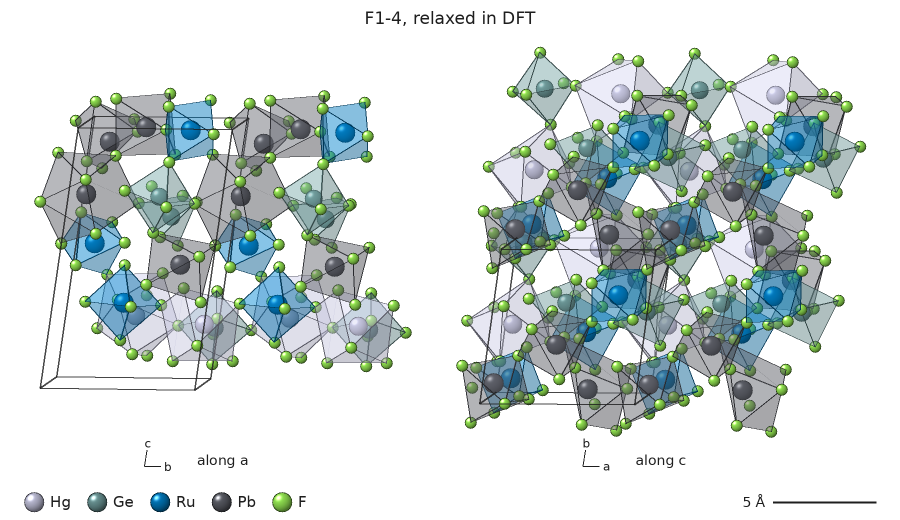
F1-4, relaxed in DFT, seen along a (left) and along c (right), with its conventional cell outlined. Polyhedra are drawn round Hg, Ge, Ru and Pb.

Volume 13.74 Å³/atom. Energy +7.6 meV/atom above DFT's lowest, where the learned potential had +1.8 above its own lowest of these.
On the final k-mesh, 3×3×2, the largest force is 0.034 eV/Å.
The gap is 0.40 eV, and direct to within rounding.
The valence top lies at k = (0.000, 0.000, 0.000) in the calculated cell's axes in the down spin, and is 75% Ru d and 24% F p. Its inverse masses along x, y and z are 0.01, 0.05 and 0.00 per electron mass.
The conduction bottom lies at k = (0.000, 0.000, 0.500) in the calculated cell's axes in the down spin, and is 70% Ru d and 25% F p. Its inverse masses along x, y and z are 0.07, 0.08 and 0.05 per electron mass.
The net moment's size is 8.00 μB for the 56 atoms, with F 0.00 to 0.18 and Ru 1.52 to 2.11 in the atoms' spheres.
The relaxation and the bands in r²SCAN+rVV10 took 5605 s on 60 CPU cores (Intel(R) Xeon(R) Processor).
The density of states per eV and atom, smeared by 0.1 eV, against the energy in eV from the valence top. An orbital's share counts only what lies in the atoms' spheres. Energies with no states are left out. Columns: total, F p, Ru d, Hg d, Pb p, up, down.
-8.0: 0.20 0.10 0.03 0.00 0.00 0.12 0.08
-7.8: 0.33 0.18 0.06 0.01 0.00 0.22 0.11
-7.6: 0.38 0.21 0.06 0.02 0.00 0.16 0.22
-7.4: 0.50 0.26 0.08 0.03 0.00 0.28 0.22
-7.2: 0.46 0.23 0.08 0.03 0.00 0.31 0.14
-7.0: 0.51 0.26 0.07 0.04 0.01 0.33 0.18
-6.8: 0.54 0.29 0.03 0.07 0.01 0.29 0.26
-6.6: 0.59 0.33 0.04 0.08 0.01 0.30 0.29
-6.4: 0.62 0.34 0.03 0.09 0.01 0.30 0.32
-6.2: 0.69 0.37 0.03 0.11 0.01 0.32 0.38
-6.0: 0.68 0.36 0.04 0.11 0.01 0.28 0.40
-5.8: 0.72 0.39 0.04 0.13 0.01 0.32 0.40
-5.6: 0.74 0.42 0.03 0.11 0.01 0.34 0.40
-5.4: 0.73 0.46 0.02 0.07 0.01 0.36 0.38
-5.2: 0.75 0.50 0.01 0.05 0.01 0.39 0.36
-5.0: 0.86 0.59 0.01 0.05 0.01 0.44 0.41
-4.8: 0.94 0.66 0.01 0.05 0.01 0.48 0.46
-4.6: 1.01 0.73 0.01 0.05 0.01 0.51 0.51
-4.4: 1.16 0.87 0.01 0.05 0.01 0.62 0.54
-4.2: 1.24 0.95 0.01 0.04 0.00 0.66 0.58
-4.0: 1.33 1.04 0.01 0.04 0.00 0.70 0.64
-3.8: 1.57 1.24 0.01 0.05 0.00 0.82 0.75
-3.6: 1.75 1.40 0.01 0.05 0.00 0.92 0.83
-3.4: 1.73 1.40 0.01 0.05 0.00 0.84 0.89
-3.2: 1.52 1.22 0.01 0.06 0.00 0.69 0.82
-3.0: 1.42 1.15 0.00 0.05 0.00 0.59 0.83
-2.8: 0.65 0.51 0.00 0.04 0.00 0.24 0.42
-2.6: 0.44 0.32 0.00 0.04 0.00 0.21 0.23
-2.4: 0.17 0.11 0.00 0.02 0.00 0.08 0.09
-2.2: 0.01 0.01 0.00 0.00 0.00 0.00 0.01
-2.0: 0.03 0.01 0.01 0.00 0.00 0.03 0.00
-1.8: 0.14 0.06 0.07 0.00 0.00 0.14 0.00
-1.6: 0.24 0.11 0.12 0.00 0.00 0.24 0.00
-1.4: 0.20 0.08 0.10 0.00 0.00 0.20 0.00
-1.2: 0.10 0.03 0.05 0.00 0.00 0.10 0.00
-0.8: 0.05 0.01 0.03 0.00 0.00 0.05 0.00
-0.6: 0.04 0.01 0.02 0.00 0.00 0.04 0.00
-0.2: 0.01 0.00 0.01 0.00 0.00 0.00 0.01
0.0: 0.07 0.02 0.05 0.00 0.00 0.00 0.07
0.2: 0.02 0.00 0.01 0.00 0.00 0.00 0.02
0.4: 0.10 0.02 0.06 0.00 0.00 0.00 0.10
0.6: 0.26 0.07 0.14 0.00 0.00 0.03 0.23
0.8: 0.34 0.10 0.16 0.00 0.00 0.06 0.28
1.0: 0.24 0.07 0.10 0.00 0.00 0.05 0.19
1.2: 0.11 0.04 0.02 0.00 0.00 0.04 0.07
1.4: 0.05 0.02 0.01 0.00 0.00 0.03 0.02
1.6: 0.09 0.03 0.01 0.00 0.00 0.04 0.05
1.8: 0.06 0.02 0.01 0.00 0.00 0.03 0.03
2.0: 0.06 0.02 0.02 0.00 0.00 0.05 0.01
2.2: 0.07 0.02 0.02 0.00 0.00 0.06 0.01
2.4: 0.12 0.03 0.04 0.00 0.00 0.06 0.06
2.6: 0.15 0.04 0.06 0.00 0.00 0.09 0.06
2.8: 0.14 0.04 0.06 0.00 0.00 0.11 0.04
3.0: 0.13 0.04 0.06 0.00 0.00 0.11 0.01
3.2: 0.15 0.04 0.07 0.00 0.00 0.08 0.07
3.4: 0.16 0.04 0.07 0.00 0.00 0.06 0.10
3.6: 0.19 0.05 0.09 0.00 0.00 0.05 0.14
3.8: 0.12 0.04 0.05 0.00 0.00 0.03 0.09
4.0: 0.17 0.05 0.05 0.00 0.00 0.05 0.12
4.2: 0.12 0.04 0.02 0.00 0.00 0.04 0.08
4.4: 0.02 0.01 0.00 0.00 0.00 0.00 0.02
4.8: 0.02 0.00 0.00 0.00 0.00 0.01 0.01
5.0: 0.07 0.02 0.00 0.00 0.01 0.04 0.03
5.2: 0.08 0.02 0.00 0.00 0.01 0.04 0.04
5.4: 0.12 0.03 0.00 0.00 0.03 0.06 0.06
5.6: 0.13 0.03 0.00 0.00 0.03 0.06 0.06
5.8: 0.09 0.03 0.00 0.00 0.01 0.04 0.05
6.0: 0.12 0.03 0.00 0.00 0.03 0.07 0.06
6.2: 0.13 0.02 0.00 0.00 0.04 0.06 0.07
6.4: 0.11 0.02 0.00 0.00 0.04 0.05 0.06
6.6: 0.01 0.00 0.00 0.00 0.00 0.00 0.00
7.4: 0.05 0.01 0.00 0.00 0.01 0.03 0.01
7.6: 0.16 0.02 0.00 0.00 0.04 0.08 0.08
7.8: 0.21 0.03 0.00 0.00 0.05 0.11 0.10
8.0: 0.19 0.03 0.00 0.00 0.04 0.10 0.10
8.2: 0.26 0.04 0.00 0.00 0.05 0.14 0.13
8.4: 0.25 0.04 0.00 0.00 0.05 0.13 0.13
8.6: 0.26 0.04 0.00 0.00 0.04 0.13 0.14
8.8: 0.25 0.04 0.00 0.00 0.04 0.13 0.13
9.0: 0.23 0.03 0.00 0.00 0.03 0.12 0.11
9.2: 0.22 0.03 0.00 0.00 0.03 0.11 0.11
9.4: 0.24 0.04 0.00 0.00 0.03 0.12 0.12
9.6: 0.25 0.04 0.00 0.00 0.03 0.13 0.12
9.8: 0.24 0.03 0.00 0.00 0.02 0.12 0.12
10.0: 0.22 0.03 0.00 0.00 0.02 0.11 0.11
10.2: 0.24 0.04 0.00 0.00 0.02 0.12 0.12
10.4: 0.23 0.03 0.00 0.00 0.02 0.11 0.12
10.6: 0.20 0.03 0.00 0.00 0.01 0.10 0.10
10.8: 0.23 0.03 0.00 0.00 0.01 0.11 0.11
11.0: 0.24 0.03 0.00 0.00 0.02 0.12 0.12
11.2: 0.24 0.03 0.00 0.00 0.01 0.12 0.12
11.4: 0.28 0.04 0.00 0.00 0.01 0.15 0.13
11.6: 0.34 0.05 0.00 0.00 0.02 0.17 0.17
11.8: 0.34 0.05 0.00 0.00 0.01 0.17 0.17
12.0: 0.29 0.04 0.00 0.00 0.01 0.14 0.15
12.2: 0.31 0.04 0.00 0.00 0.01 0.17 0.14
12.4: 0.35 0.05 0.00 0.00 0.01 0.17 0.18
12.6: 0.37 0.05 0.00 0.00 0.01 0.19 0.19
12.8: 0.37 0.05 0.00 0.00 0.01 0.18 0.18

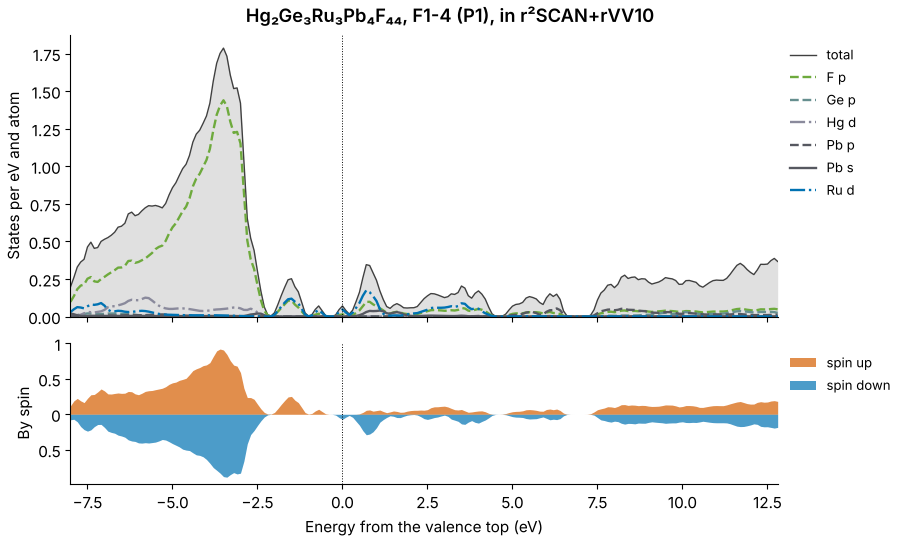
Density of states of F1-4, smeared by 0.1 eV. The gap on the k-mesh is 0.40 eV. The valence top has most weight on Ru d, and the conduction bottom on Ru d. No bands along a path were calculated for this cell of 56 atoms.

F1-SQS, a special quasirandom structure of polymorph F1, has 56 atoms in the cell that was calculated.
Relaxed:
P1; a 7.642, b 7.773, c 13.915, α 80.1, β 76.3, γ 75.8
Hg 0.015 0.465 0.753
Hg 0.571 0.918 0.784
Ge 0.645 0.584 0.010
Ge 0.931 0.375 0.199
Ge 0.964 0.997 0.073
Ru 0.032 0.951 0.813
Ru 0.408 0.034 0.253
Ru 0.310 0.582 0.351
Pb 0.566 0.442 0.665
Pb 0.836 0.820 0.519
Pb 0.341 0.311 0.957
Pb 0.197 0.128 0.531
F 0.108 0.165 0.822
F 0.461 0.209 0.745
F 0.296 0.576 0.687
F 0.998 0.645 0.604
F 0.043 0.884 0.958
F 0.510 0.713 0.922
F 0.791 0.453 0.917
F 0.735 0.989 0.627
F 0.746 0.079 0.054
F 0.499 0.400 0.036
F 0.278 0.834 0.791
F 0.045 0.997 0.672
F 0.686 0.628 0.522
F 0.789 0.730 0.002
F 0.787 0.071 0.841
F 0.830 0.331 0.688
F 0.640 0.668 0.705
F 0.458 0.055 0.935
F 0.928 0.752 0.802
F 0.204 0.304 0.624
F 0.413 0.960 0.577
F 0.137 0.475 0.895
F 0.360 0.660 0.457
F 0.032 0.799 0.141
F 0.630 0.874 0.231
F 0.521 0.221 0.230
F 0.556 0.532 0.295
F 0.991 0.296 0.478
F 0.408 0.008 0.391
F 0.141 0.391 0.095
F 0.577 0.329 0.543
F 0.078 0.941 0.483
F 0.280 0.828 0.280
F 0.171 0.178 0.284
F 0.513 0.430 0.839
F 0.336 0.349 0.416
F 0.242 0.513 0.248
F 0.109 0.141 0.009
F 0.936 0.118 0.181
F 0.050 0.646 0.405
F 0.485 0.670 0.110
F 0.381 0.062 0.122
F 0.780 0.418 0.100
F 0.766 0.972 0.398
Hg has 7 or 8 F at 2.23–2.59 Å; Ge has 3 to 6 F at 1.69–2.05 Å; Ru has 6 F at 1.81–2.01 Å; Pb has 6 or 7 F at 1.98–2.38 Å (uncounted ones from 2.41).
By those neighbours, no two Hg share an anion; the Ge polyhedra share corners with one another and form isolated groups; the Ru polyhedra share corners with one another and form isolated groups; the Pb polyhedra share corners with one another and form isolated groups. All the bonds between cations and anions together form sheets.
Volume 13.80 Å³/atom. Energy +116.6 meV/atom above DFT's lowest, where the learned potential had +118.6 above its own lowest of these.
On the final k-mesh, 5×5×3, the largest force is 0.061 eV/Å.
The gap is 0.06 eV, and the smallest direct one 0.07 eV.
The valence top lies at k = (-0.200, 0.400, 0.333) in the calculated cell's axes in the down spin, and is 72% Ru d and 25% F p. Its inverse masses along x, y and z are 0.01, 0.05 and 0.01 per electron mass.
The conduction bottom lies at k = (0.000, 0.000, 0.000) in the calculated cell's axes in the down spin, and is 54% Ru d, 30% F p and 10% Pb s. Its inverse masses along x, y and z are 0.24, 0.34 and 0.12 per electron mass.
The net moment's size is 8.00 μB for the 56 atoms, with F 0.00 to 0.20 and Ru 1.64 to 2.04 in the atoms' spheres.
The relaxation and the bands in r²SCAN+rVV10 took 178.17 CPU core-hours.

F2-1, one ordering of polymorph F1, has 56 atoms in the cell that was calculated.
Its relaxation, from the learned potential's structure, with the volume in Å³/atom, the pressure in GPa, the largest force in eV/Å and the energy in meV/atom above the last step's:
13.653 +3.21 0.871 +10.34
13.382 +3.81 0.904 +10.21
13.462 +0.75 0.429 +4.72
13.695 -0.43 0.186 +3.94
13.658 -0.08 0.130 +3.62
13.557 +0.24 0.151 +3.24
13.556 +0.13 0.129 +3.17
13.640 -0.09 0.128 +2.95
13.623 +0.01 0.179 +2.81
13.586 +0.27 0.300 +2.39
13.591 +0.42 0.470 +2.13
13.591 +0.46 0.468 +2.13
13.865 -0.17 0.595 +1.96
13.858 -0.30 0.202 +0.41
13.727 +0.20 0.189 +0.31
13.828 -0.06 0.096 +0.12
13.823 -0.09 0.059 +0.04
13.803 -0.21 0.022 -0.01
13.554 +0.42 0.198 +1.23
13.754 +0.07 0.046 +0.02
13.768 -0.06 0.016 0.00
Relaxed:
P1; a 7.805, b 7.825, c 13.262, α 78.6, β 78.7, γ 80.0
Hg 0.541 0.977 0.256
Hg 0.076 0.452 0.244
Ge 0.057 0.978 0.200
Ge 0.963 0.578 0.747
Ge 0.429 0.621 0.643
Ru 0.552 0.430 0.315
Ru 0.131 0.125 0.519
Ru 0.410 0.396 0.980
Pb 0.754 0.709 0.019
Pb 0.854 0.767 0.481
Pb 0.646 0.061 0.741
Pb 0.056 0.122 0.909
F 0.853 0.943 0.169
F 0.767 0.495 0.320
F 0.437 0.656 0.320
F 0.347 0.052 0.440
F 0.162 0.003 0.064
F 0.290 0.535 0.078
F 0.461 0.221 0.093
F 0.039 0.229 0.396
F 0.858 0.244 0.997
F 0.616 0.492 0.973
F 0.137 0.748 0.215
F 0.950 0.951 0.339
F 0.202 0.329 0.529
F 0.199 0.313 0.973
F 0.988 0.210 0.189
F 0.655 0.194 0.307
F 0.337 0.357 0.305
F 0.941 0.560 0.113
F 0.250 0.017 0.245
F 0.659 0.806 0.388
F 0.010 0.582 0.407
F 0.552 0.855 0.119
F 0.352 0.685 0.528
F 0.297 0.042 0.837
F 0.087 0.359 0.770
F 0.761 0.499 0.769
F 0.449 0.401 0.693
F 0.704 0.958 0.553
F 0.987 0.581 0.606
F 0.625 0.864 0.893
F 0.519 0.368 0.457
F 0.061 0.900 0.513
F 0.192 0.654 0.714
F 0.877 0.806 0.719
F 0.598 0.481 0.169
F 0.659 0.591 0.573
F 0.477 0.776 0.704
F 0.975 0.870 0.964
F 0.890 0.106 0.805
F 0.212 0.017 0.640
F 0.356 0.574 0.873
F 0.959 0.591 0.880
F 0.534 0.246 0.888
F 0.907 0.191 0.593
Hg has 5 or 8 F at 2.16–2.54 Å; Ge has 5 or 6 F at 1.70–1.93 Å; Ru has 6 F at 1.81–1.95 Å; Pb has 6 or 7 F at 1.97–2.72 Å (uncounted ones from 2.38).
By those neighbours, no two Hg share an anion; the Ge polyhedra share corners with one another and form isolated groups; no two Ru share an anion; the Pb polyhedra share corners with one another and form isolated groups. All the bonds between cations and anions together form a three-dimensional network.

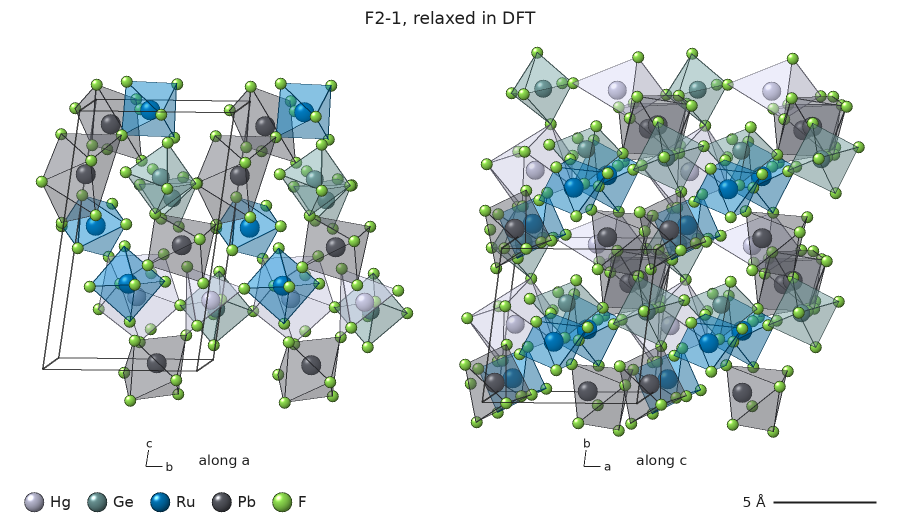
F2-1, relaxed in DFT, seen along a (left) and along c (right), with its conventional cell outlined. Polyhedra are drawn round Hg, Ge, Ru and Pb.

Volume 13.77 Å³/atom. Energy 0.0 meV/atom above DFT's lowest, where the learned potential had 0.0 above its own lowest of these.
On the final k-mesh, 3×3×2, the largest force is 0.033 eV/Å.
The gap is 0.44 eV, and the smallest direct one 0.75 eV.
The valence top lies at k = (0.333, 0.000, 0.000) in the calculated cell's axes in the down spin, and is 47% F p, 38% Pb s and 3% Ru d. Its inverse masses along x, y and z are 0.13, 0.18 and 0.16 per electron mass.
The conduction bottom lies at k = (0.000, 0.000, 0.500) in the calculated cell's axes in the up spin, and is 44% F p, 40% Pb s, 5% Hg s and 4% F s. Its inverse masses along x, y and z are 0.48, 0.48 and 0.39 per electron mass.
The net moment's size is 8.00 μB for the 56 atoms, with F -0.12 to 0.18, Ru 2.08 to 2.11 and Pb -0.35 to 0.00 in the atoms' spheres.
The relaxation and the bands in r²SCAN+rVV10 took 150.77 CPU core-hours.
The bands nearest the valence top, in eV from it, for the up spin:
Γ: -1.42 -1.31 -1.22 -1.17 -1.16 -1.12 -1.08 -1.06 0.48 1.36 1.96 2.32 2.58 3.00 3.27 3.33
X: -1.41 -1.31 -1.22 -1.18 -1.16 -1.12 -1.10 -1.04 0.44 1.38 1.97 2.32 2.58 3.02 3.25 3.30
Y: -1.42 -1.31 -1.22 -1.20 -1.17 -1.12 -1.09 -1.05 0.59 1.39 1.80 2.40 2.80 3.05 3.21 3.30
Z: -1.39 -1.34 -1.23 -1.17 -1.16 -1.12 -1.08 -1.06 0.59 1.43 1.68 2.55 2.86 3.08 3.13 3.28
R: -1.38 -1.36 -1.22 -1.20 -1.17 -1.11 -1.09 -1.07 0.60 1.46 1.76 2.72 2.93 2.98 3.18 3.30
T: -1.37 -1.36 -1.23 -1.20 -1.17 -1.14 -1.09 -1.06 0.61 1.44 1.76 2.72 2.94 2.98 3.21 3.27
U: -1.38 -1.36 -1.23 -1.17 -1.17 -1.11 -1.08 -1.07 0.57 1.44 1.68 2.56 2.88 3.05 3.08 3.29
V: -1.41 -1.30 -1.22 -1.20 -1.17 -1.13 -1.09 -1.05 0.56 1.40 1.82 2.38 2.82 3.04 3.20 3.31
0.2 of the way from Γ to X: -1.42 -1.31 -1.22 -1.17 -1.16 -1.12 -1.08 -1.06 0.48 1.37 1.97 2.32 2.58 3.00 3.27 3.32
0.4 of the way from Γ to X: -1.42 -1.31 -1.22 -1.18 -1.16 -1.12 -1.09 -1.05 0.47 1.37 1.97 2.32 2.58 3.00 3.27 3.31
0.6 of the way from Γ to X: -1.41 -1.31 -1.22 -1.18 -1.16 -1.12 -1.09 -1.04 0.46 1.38 1.97 2.32 2.58 3.01 3.26 3.31
0.8 of the way from Γ to X: -1.41 -1.31 -1.22 -1.18 -1.16 -1.12 -1.10 -1.04 0.45 1.38 1.97 2.32 2.58 3.02 3.25 3.30
0.2 of the way from Y to Γ: -1.42 -1.31 -1.22 -1.20 -1.17 -1.12 -1.09 -1.05 0.58 1.39 1.81 2.39 2.78 3.04 3.22 3.31
0.4 of the way from Y to Γ: -1.42 -1.31 -1.22 -1.19 -1.17 -1.12 -1.09 -1.06 0.55 1.38 1.85 2.37 2.72 3.03 3.24 3.31
0.6 of the way from Y to Γ: -1.42 -1.31 -1.22 -1.18 -1.16 -1.12 -1.08 -1.06 0.52 1.37 1.90 2.34 2.65 3.02 3.26 3.32
0.8 of the way from Y to Γ: -1.42 -1.31 -1.22 -1.18 -1.16 -1.12 -1.08 -1.06 0.49 1.37 1.95 2.32 2.60 3.00 3.27 3.32
0.2 of the way from Γ to Z: -1.42 -1.31 -1.22 -1.17 -1.16 -1.12 -1.08 -1.06 0.49 1.37 1.94 2.34 2.59 3.01 3.27 3.32
0.4 of the way from Γ to Z: -1.40 -1.33 -1.22 -1.17 -1.16 -1.12 -1.08 -1.06 0.52 1.39 1.87 2.41 2.62 3.03 3.27 3.30
0.6 of the way from Γ to Z: -1.39 -1.34 -1.23 -1.17 -1.16 -1.12 -1.08 -1.06 0.55 1.41 1.78 2.48 2.68 3.07 3.24 3.28
0.8 of the way from Γ to Z: -1.38 -1.35 -1.23 -1.17 -1.16 -1.12 -1.08 -1.06 0.57 1.42 1.71 2.54 2.78 3.09 3.16 3.28
0.2 of the way from R to Γ: -1.39 -1.36 -1.23 -1.19 -1.17 -1.11 -1.09 -1.07 0.60 1.45 1.75 2.64 2.95 3.03 3.17 3.26
0.4 of the way from R to Γ: -1.40 -1.34 -1.23 -1.19 -1.17 -1.11 -1.08 -1.07 0.58 1.42 1.74 2.51 2.87 3.06 3.21 3.26
0.6 of the way from R to Γ: -1.41 -1.32 -1.22 -1.18 -1.16 -1.12 -1.08 -1.07 0.54 1.40 1.80 2.41 2.73 3.05 3.25 3.29
0.8 of the way from R to Γ: -1.42 -1.31 -1.22 -1.18 -1.16 -1.12 -1.08 -1.06 0.50 1.38 1.90 2.34 2.62 3.02 3.27 3.32
0.2 of the way from Γ to T: -1.42 -1.32 -1.22 -1.18 -1.16 -1.12 -1.08 -1.06 0.50 1.38 1.90 2.34 2.62 3.02 3.27 3.31
0.4 of the way from Γ to T: -1.41 -1.33 -1.22 -1.18 -1.16 -1.12 -1.09 -1.06 0.55 1.40 1.79 2.41 2.73 3.05 3.25 3.28
0.6 of the way from Γ to T: -1.40 -1.34 -1.23 -1.19 -1.17 -1.13 -1.09 -1.06 0.59 1.42 1.74 2.51 2.88 3.06 3.19 3.26
0.8 of the way from Γ to T: -1.39 -1.35 -1.23 -1.19 -1.17 -1.14 -1.09 -1.06 0.61 1.44 1.75 2.64 2.96 3.02 3.16 3.26
0.2 of the way from U to Γ: -1.38 -1.35 -1.23 -1.17 -1.16 -1.11 -1.08 -1.07 0.56 1.43 1.71 2.54 2.80 3.05 3.14 3.29
0.4 of the way from U to Γ: -1.40 -1.33 -1.23 -1.17 -1.16 -1.11 -1.08 -1.06 0.54 1.41 1.78 2.48 2.69 3.03 3.23 3.29
0.6 of the way from U to Γ: -1.41 -1.32 -1.22 -1.18 -1.16 -1.12 -1.08 -1.06 0.51 1.39 1.87 2.40 2.62 3.02 3.27 3.30
0.8 of the way from U to Γ: -1.42 -1.31 -1.22 -1.17 -1.16 -1.12 -1.08 -1.06 0.49 1.37 1.94 2.34 2.59 3.00 3.27 3.32
0.2 of the way from Γ to V: -1.42 -1.31 -1.22 -1.18 -1.16 -1.12 -1.08 -1.06 0.49 1.37 1.95 2.33 2.60 3.01 3.27 3.33
0.4 of the way from Γ to V: -1.42 -1.31 -1.22 -1.18 -1.16 -1.12 -1.08 -1.05 0.51 1.38 1.90 2.35 2.65 3.03 3.25 3.32
0.6 of the way from Γ to V: -1.41 -1.30 -1.22 -1.19 -1.17 -1.13 -1.09 -1.05 0.53 1.39 1.86 2.37 2.72 3.05 3.23 3.32
0.8 of the way from Γ to V: -1.41 -1.30 -1.22 -1.20 -1.17 -1.13 -1.09 -1.05 0.56 1.40 1.83 2.38 2.79 3.05 3.21 3.31
The bands nearest the valence top, in eV from it, for the down spin:
Γ: -2.31 -2.29 -2.26 -2.21 -2.15 -2.06 -1.95 -0.04 0.73 0.88 0.93 1.04 1.10 1.11 1.13 1.18
X: -2.31 -2.30 -2.25 -2.22 -2.12 -2.06 -1.93 -0.07 0.73 0.88 0.93 1.04 1.10 1.11 1.12 1.18
Y: -2.32 -2.28 -2.27 -2.20 -2.15 -2.03 -1.93 0.01 0.75 0.87 0.92 1.02 1.04 1.10 1.12 1.18
Z: -2.32 -2.30 -2.26 -2.18 -2.14 -2.03 -1.87 -0.05 0.74 0.87 0.94 1.04 1.09 1.11 1.12 1.18
R: -2.33 -2.29 -2.26 -2.21 -2.16 -2.13 -1.81 -0.05 0.78 0.90 0.97 1.01 1.06 1.09 1.12 1.19
T: -2.32 -2.28 -2.27 -2.22 -2.15 -2.09 -1.86 -0.05 0.78 0.90 0.96 1.02 1.06 1.09 1.12 1.18
U: -2.32 -2.29 -2.28 -2.20 -2.15 -2.03 -1.83 -0.06 0.74 0.87 0.94 1.04 1.09 1.11 1.13 1.19
V: -2.31 -2.28 -2.26 -2.20 -2.18 -2.02 -1.90 0.00 0.75 0.88 0.91 1.03 1.04 1.10 1.12 1.18
0.2 of the way from Γ to X: -2.31 -2.29 -2.26 -2.21 -2.15 -2.06 -1.95 -0.04 0.73 0.88 0.93 1.04 1.10 1.11 1.13 1.18
0.4 of the way from Γ to X: -2.31 -2.29 -2.26 -2.21 -2.14 -2.06 -1.95 -0.05 0.73 0.88 0.93 1.04 1.10 1.11 1.13 1.18
0.6 of the way from Γ to X: -2.31 -2.29 -2.25 -2.21 -2.13 -2.06 -1.94 -0.06 0.73 0.88 0.93 1.04 1.10 1.11 1.13 1.18
0.8 of the way from Γ to X: -2.31 -2.29 -2.25 -2.22 -2.12 -2.06 -1.93 -0.07 0.73 0.88 0.93 1.04 1.10 1.11 1.13 1.18
0.2 of the way from Y to Γ: -2.32 -2.29 -2.27 -2.20 -2.14 -2.04 -1.93 0.01 0.75 0.87 0.92 1.03 1.04 1.10 1.13 1.18
0.4 of the way from Y to Γ: -2.33 -2.29 -2.26 -2.19 -2.13 -2.06 -1.93 0.00 0.74 0.87 0.93 1.04 1.05 1.10 1.13 1.18
0.6 of the way from Y to Γ: -2.32 -2.30 -2.26 -2.19 -2.14 -2.08 -1.94 -0.02 0.74 0.88 0.93 1.04 1.07 1.10 1.13 1.18
0.8 of the way from Y to Γ: -2.31 -2.30 -2.26 -2.20 -2.15 -2.07 -1.95 -0.03 0.74 0.88 0.93 1.04 1.09 1.10 1.13 1.18
0.2 of the way from Γ to Z: -2.31 -2.29 -2.26 -2.19 -2.15 -2.07 -1.96 -0.04 0.74 0.88 0.93 1.04 1.10 1.11 1.13 1.18
0.4 of the way from Γ to Z: -2.31 -2.29 -2.26 -2.17 -2.12 -2.06 -1.96 -0.04 0.74 0.87 0.94 1.04 1.10 1.11 1.13 1.18
0.6 of the way from Γ to Z: -2.32 -2.29 -2.26 -2.17 -2.12 -2.03 -1.94 -0.05 0.74 0.87 0.94 1.04 1.10 1.11 1.13 1.18
0.8 of the way from Γ to Z: -2.32 -2.29 -2.26 -2.18 -2.13 -2.03 -1.89 -0.05 0.74 0.87 0.94 1.04 1.10 1.11 1.12 1.18
0.2 of the way from R to Γ: -2.32 -2.29 -2.26 -2.20 -2.16 -2.11 -1.83 -0.05 0.78 0.89 0.95 1.02 1.06 1.09 1.12 1.19
0.4 of the way from R to Γ: -2.31 -2.29 -2.27 -2.18 -2.14 -2.09 -1.89 -0.03 0.77 0.88 0.93 1.03 1.06 1.10 1.13 1.19
0.6 of the way from R to Γ: -2.31 -2.29 -2.27 -2.17 -2.13 -2.08 -1.94 -0.03 0.75 0.87 0.93 1.04 1.07 1.10 1.13 1.18
0.8 of the way from R to Γ: -2.31 -2.29 -2.26 -2.18 -2.15 -2.07 -1.95 -0.03 0.74 0.87 0.93 1.04 1.09 1.10 1.13 1.18
0.2 of the way from Γ to T: -2.31 -2.30 -2.26 -2.18 -2.15 -2.07 -1.96 -0.03 0.74 0.87 0.93 1.04 1.09 1.10 1.13 1.18
0.4 of the way from Γ to T: -2.31 -2.30 -2.26 -2.17 -2.11 -2.09 -1.95 -0.03 0.75 0.87 0.93 1.04 1.07 1.10 1.13 1.18
0.6 of the way from Γ to T: -2.32 -2.29 -2.27 -2.18 -2.12 -2.08 -1.92 -0.03 0.77 0.88 0.93 1.03 1.06 1.10 1.12 1.18
0.8 of the way from Γ to T: -2.32 -2.29 -2.27 -2.20 -2.14 -2.08 -1.88 -0.04 0.78 0.89 0.95 1.02 1.06 1.09 1.12 1.18
0.2 of the way from U to Γ: -2.32 -2.29 -2.27 -2.20 -2.15 -2.03 -1.85 -0.06 0.74 0.87 0.94 1.04 1.09 1.11 1.13 1.19
0.4 of the way from U to Γ: -2.32 -2.29 -2.26 -2.19 -2.13 -2.04 -1.90 -0.05 0.74 0.87 0.94 1.04 1.10 1.11 1.13 1.18
0.6 of the way from U to Γ: -2.31 -2.30 -2.26 -2.18 -2.12 -2.06 -1.95 -0.05 0.74 0.87 0.94 1.04 1.10 1.11 1.13 1.18
0.8 of the way from U to Γ: -2.31 -2.30 -2.26 -2.19 -2.15 -2.07 -1.95 -0.04 0.74 0.88 0.93 1.04 1.10 1.11 1.13 1.18
0.2 of the way from Γ to V: -2.31 -2.29 -2.26 -2.19 -2.15 -2.07 -1.95 -0.03 0.74 0.88 0.93 1.04 1.09 1.10 1.13 1.18
0.4 of the way from Γ to V: -2.32 -2.29 -2.26 -2.18 -2.15 -2.06 -1.94 -0.03 0.74 0.88 0.93 1.04 1.07 1.10 1.13 1.18
0.6 of the way from Γ to V: -2.33 -2.29 -2.26 -2.18 -2.16 -2.04 -1.92 -0.01 0.74 0.88 0.92 1.04 1.05 1.10 1.12 1.18
0.8 of the way from Γ to V: -2.32 -2.28 -2.26 -2.19 -2.18 -2.03 -1.90 0.00 0.75 0.88 0.92 1.04 1.04 1.10 1.12 1.18
The density of states per eV and atom, smeared by 0.1 eV, against the energy in eV from the valence top. An orbital's share counts only what lies in the atoms' spheres. Energies with no states are left out. Columns: total, F p, Ru d, Hg d, Pb p, up, down.
-8.0: 0.17 0.08 0.02 0.00 0.00 0.12 0.05
-7.8: 0.10 0.05 0.02 0.00 0.00 0.05 0.06
-7.6: 0.18 0.09 0.04 0.01 0.00 0.13 0.05
-7.4: 0.29 0.15 0.07 0.01 0.00 0.19 0.09
-7.2: 0.34 0.17 0.08 0.01 0.00 0.15 0.18
-7.0: 0.36 0.18 0.09 0.01 0.00 0.20 0.16
-6.8: 0.49 0.24 0.11 0.02 0.00 0.36 0.13
-6.6: 0.59 0.29 0.11 0.05 0.00 0.42 0.18
-6.4: 0.57 0.30 0.04 0.07 0.01 0.28 0.29
-6.2: 0.57 0.32 0.02 0.07 0.01 0.26 0.30
-6.0: 0.53 0.31 0.02 0.06 0.01 0.24 0.29
-5.8: 0.60 0.33 0.03 0.09 0.01 0.24 0.36
-5.6: 0.75 0.40 0.04 0.12 0.01 0.30 0.45
-5.4: 0.71 0.38 0.04 0.12 0.01 0.28 0.43
-5.2: 0.62 0.32 0.02 0.13 0.01 0.28 0.34
-5.0: 0.70 0.41 0.01 0.11 0.01 0.36 0.34
-4.8: 0.83 0.54 0.01 0.07 0.02 0.43 0.40
-4.6: 0.78 0.52 0.01 0.06 0.01 0.40 0.38
-4.4: 0.83 0.58 0.01 0.05 0.01 0.43 0.40
-4.2: 0.91 0.65 0.01 0.05 0.01 0.47 0.45
-4.0: 1.06 0.78 0.01 0.04 0.01 0.57 0.49
-3.8: 1.18 0.90 0.01 0.04 0.01 0.64 0.54
-3.6: 1.31 1.02 0.01 0.04 0.00 0.72 0.59
-3.4: 1.48 1.16 0.01 0.04 0.00 0.77 0.71
-3.2: 1.70 1.36 0.01 0.04 0.00 0.86 0.84
-3.0: 1.64 1.33 0.01 0.05 0.00 0.80 0.84
-2.8: 1.50 1.21 0.01 0.05 0.00 0.65 0.85
-2.6: 1.42 1.16 0.00 0.05 0.00 0.59 0.83
-2.4: 1.28 1.03 0.00 0.06 0.00 0.59 0.69
-2.2: 0.69 0.53 0.00 0.05 0.00 0.32 0.36
-2.0: 0.27 0.18 0.00 0.04 0.00 0.13 0.14
-1.8: 0.11 0.06 0.00 0.01 0.00 0.06 0.05
-1.6: 0.05 0.02 0.02 0.00 0.00 0.04 0.00
-1.4: 0.21 0.09 0.10 0.00 0.00 0.21 0.00
-1.2: 0.36 0.16 0.17 0.00 0.00 0.36 0.00
-1.0: 0.18 0.08 0.08 0.00 0.00 0.18 0.00
-0.2: 0.02 0.01 0.00 0.00 0.00 0.00 0.02
0.0: 0.06 0.03 0.00 0.00 0.00 0.00 0.06
0.4: 0.02 0.01 0.00 0.00 0.00 0.02 0.00
0.6: 0.09 0.03 0.02 0.00 0.00 0.06 0.02
0.8: 0.15 0.04 0.10 0.00 0.00 0.00 0.15
1.0: 0.32 0.08 0.20 0.00 0.00 0.00 0.32
1.2: 0.30 0.08 0.19 0.00 0.00 0.01 0.29
1.4: 0.13 0.05 0.02 0.00 0.00 0.07 0.06
1.6: 0.08 0.03 0.01 0.00 0.00 0.03 0.05
1.8: 0.12 0.05 0.01 0.00 0.00 0.06 0.06
2.0: 0.04 0.02 0.00 0.00 0.00 0.02 0.02
2.2: 0.01 0.00 0.00 0.00 0.00 0.01 0.00
2.4: 0.04 0.01 0.01 0.00 0.00 0.04 0.00
2.6: 0.07 0.02 0.03 0.00 0.00 0.07 0.00
2.8: 0.10 0.03 0.03 0.00 0.00 0.06 0.05
3.0: 0.16 0.04 0.06 0.00 0.00 0.09 0.08
3.2: 0.20 0.06 0.09 0.00 0.00 0.15 0.05
3.4: 0.13 0.04 0.07 0.00 0.00 0.13 0.00
3.6: 0.08 0.02 0.03 0.00 0.00 0.06 0.02
3.8: 0.14 0.04 0.07 0.00 0.00 0.04 0.10
4.0: 0.18 0.05 0.09 0.00 0.00 0.04 0.14
4.2: 0.20 0.06 0.09 0.00 0.00 0.04 0.16
4.4: 0.08 0.02 0.03 0.00 0.00 0.01 0.07
4.6: 0.13 0.04 0.02 0.00 0.00 0.04 0.09
4.8: 0.09 0.03 0.01 0.00 0.00 0.04 0.05
5.0: 0.01 0.00 0.00 0.00 0.00 0.00 0.00
5.6: 0.06 0.02 0.00 0.00 0.01 0.03 0.03
5.8: 0.09 0.03 0.00 0.00 0.01 0.05 0.04
6.0: 0.09 0.02 0.00 0.00 0.01 0.04 0.04
6.2: 0.11 0.02 0.00 0.00 0.03 0.06 0.06
6.4: 0.15 0.03 0.00 0.00 0.04 0.07 0.07
6.6: 0.12 0.02 0.00 0.00 0.04 0.05 0.07
6.8: 0.22 0.04 0.00 0.00 0.08 0.12 0.10
7.0: 0.07 0.01 0.00 0.00 0.02 0.03 0.04
7.2: 0.07 0.01 0.00 0.00 0.03 0.01 0.06
7.4: 0.07 0.01 0.00 0.00 0.03 0.06 0.01
7.6: 0.06 0.01 0.00 0.00 0.02 0.02 0.04
7.8: 0.10 0.01 0.00 0.00 0.02 0.05 0.05
8.0: 0.05 0.01 0.00 0.00 0.01 0.04 0.01
8.2: 0.15 0.02 0.00 0.00 0.03 0.07 0.07
8.4: 0.16 0.02 0.00 0.00 0.04 0.08 0.08
8.6: 0.22 0.03 0.00 0.00 0.05 0.11 0.11
8.8: 0.22 0.03 0.00 0.00 0.04 0.11 0.10
9.0: 0.25 0.04 0.00 0.00 0.05 0.12 0.12
9.2: 0.24 0.04 0.00 0.00 0.05 0.12 0.12
9.4: 0.24 0.04 0.00 0.00 0.04 0.12 0.12
9.6: 0.23 0.04 0.00 0.00 0.03 0.12 0.11
9.8: 0.25 0.04 0.00 0.00 0.03 0.12 0.12
10.0: 0.30 0.04 0.00 0.00 0.03 0.15 0.14
10.2: 0.17 0.02 0.00 0.00 0.01 0.08 0.09
10.4: 0.16 0.02 0.00 0.00 0.01 0.08 0.08
10.6: 0.18 0.02 0.00 0.00 0.01 0.09 0.08
10.8: 0.21 0.03 0.00 0.00 0.01 0.11 0.11
11.0: 0.16 0.02 0.00 0.00 0.01 0.08 0.08
11.2: 0.26 0.04 0.00 0.00 0.02 0.13 0.13
11.4: 0.24 0.03 0.00 0.00 0.01 0.11 0.12
11.6: 0.25 0.03 0.00 0.00 0.01 0.13 0.11
11.8: 0.29 0.04 0.00 0.00 0.01 0.14 0.15
12.0: 0.28 0.04 0.00 0.00 0.01 0.14 0.14
12.2: 0.29 0.04 0.00 0.00 0.01 0.14 0.14
12.4: 0.31 0.04 0.00 0.00 0.01 0.16 0.15
12.6: 0.35 0.05 0.00 0.00 0.01 0.18 0.17
12.8: 0.36 0.05 0.00 0.00 0.01 0.18 0.18
13.0: 0.33 0.05 0.00 0.00 0.01 0.17 0.16
13.2: 0.37 0.05 0.00 0.00 0.01 0.19 0.18
13.4: 0.36 0.05 0.00 0.00 0.01 0.18 0.18
13.6: 0.40 0.05 0.00 0.00 0.01 0.20 0.20
13.8: 0.36 0.04 0.00 0.00 0.01 0.18 0.18
14.0: 0.35 0.04 0.00 0.00 0.01 0.17 0.17

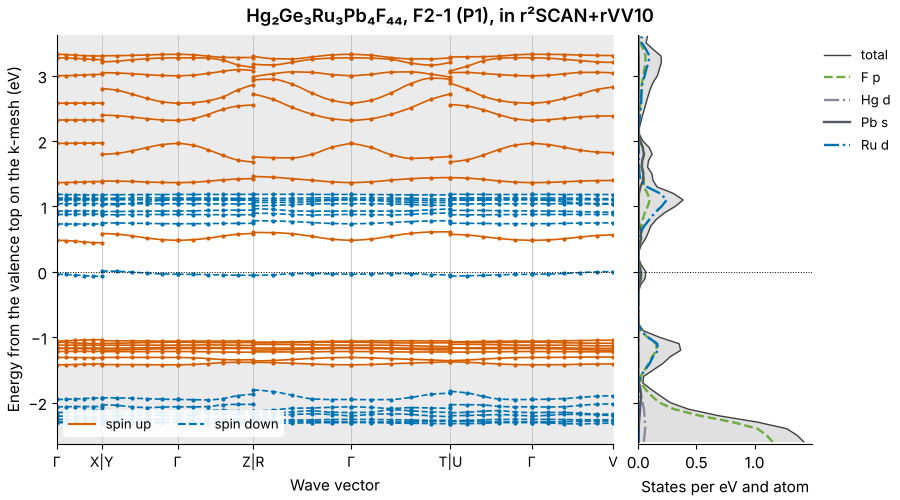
Bands and density of states of F2-1, in its cell of 56 atoms. The gap is 0.44 eV and indirect. The valence top lies at k = (0.33, 0.00, 0.00) in the calculated cell's axes with most weight on F p, and the conduction bottom at k = (0.00, 0.00, 0.50) in the calculated cell's axes with most on F p. Dots are calculated levels and lines join them in order of energy; only 16 bands round the valence top were kept for each spin, and any others lie in the grey areas.
